# Phonon polaritons: K2Tl2Ag2Sn9Au3Cl27, polymorph S6

The nominal charges in K2Tl2Ag2Sn9Au3Cl27 are K +1, Tl +1, Ag +1, Sn +2, Au +1 and Cl -1.

The modes are from r²SCAN+rVV10, and the response to a field from r²SCAN, in our DFT code.

Light and a polar vibration of the same frequency mix into a phonon polariton. Its wave vector is k = 2πν√ε(ν), where ε(ν) is ε∞ plus each mode's S/(ν₀² − ν²). The strengths S follow from the Born charges and the modes, and are printed in the log of the infrared spectrum.

With ε∞ of 3.981, 4.131 and 3.873 along x, y and z, and without damping, these give the following. A dash marks a negative permittivity, at which no wave travels. Only the diagonal is used, which is approximate in a crystal of this low symmetry.

| cm⁻¹ | ε xx | ε yy | ε zz | k/2π along x, y, z's fields (cm⁻¹) |
| --- | --- | --- | --- | --- |
| 5.4 | 13.21 | 10.35 | 9.01 | 20 17 16 |
| 10.4 | 15.49 | 10.96 | 9.26 | 41 34 32 |
| 15.4 | 103.12 | 21.84 | 12.28 | 156 72 54 |
| 20.4 | 5.70 | 4.64 | 10.35 | 49 44 66 |
| 25.4 | 21.27 | 12.90 | 16.64 | 117 91 104 |
| 30.4 | 3.42 | 7.44 | 8.19 | 56 83 87 |
| 35.4 | 10.15 | 11.07 | 12.68 | 113 118 126 |
| 40.4 | 4.00 | -37.94 | 7.58 | 81 – 111 |
| 45.4 | 9.37 | 5.37 | 5.98 | 139 105 111 |
| 50.4 | -2.41 | 10.54 | -2.77 | – 164 – |
| 55.4 | 8.70 | 1.70 | 13.34 | 163 72 202 |
| 60.4 | 7.94 | 6.29 | 5.98 | 170 151 148 |
| 65.4 | 11.40 | 12.75 | 6.44 | 221 234 166 |
| 70.4 | 10.10 | 5.49 | 7.44 | 224 165 192 |
| 75.4 | 1.53 | 2.69 | 3.72 | 93 124 145 |
| 80.4 | -37.62 | 1.40 | 4.29 | – 95 166 |
| 85.4 | -0.44 | 10.03 | 9.95 | – 270 269 |
| 90.4 | 5.36 | 7.68 | 5.40 | 209 251 210 |
| 95.4 | 0.50 | -6.13 | -6.47 | 68 – – |
| 100.4 | 10.12 | -6.42 | 0.79 | 319 – 89 |
| 105.4 | -24.34 | 9.66 | -1.07 | – 328 – |
| 110.4 | 2.34 | 3.56 | 6.08 | 169 208 272 |
| 115.4 | 7.26 | 9.46 | 4.72 | 311 355 251 |
| 120.4 | 4.50 | 8.04 | 3.49 | 255 341 225 |
| 125.4 | -3.37 | 4.12 | 5.92 | – 255 305 |
| 130.4 | -0.43 | 8.40 | 1.83 | – 378 177 |
| 135.4 | 3.34 | -8.30 | 2.88 | 248 – 230 |
| 140.4 | -10.35 | 2.33 | -1.14 | – 214 – |
| 145.4 | 3.07 | 3.80 | 1.64 | 255 283 186 |
| 150.4 | 5.95 | 29.19 | 4.20 | 367 813 308 |
| 155.4 | 3.19 | 2.87 | 4.65 | 278 263 335 |
| 160.4 | 5.69 | 3.69 | 6.06 | 383 308 395 |
| 165.4 | 4.62 | 5.91 | 4.66 | 355 402 357 |
| 170.4 | -5.71 | -14.44 | -4.64 | – – – |
| 175.4 | 5.17 | 4.31 | 7.09 | 399 364 467 |
| 180.4 | 3.55 | 5.30 | 2.83 | 340 415 303 |
| 185.4 | 0.47 | -59.33 | -4.18 | 126 – – |
| 190.4 | 5.16 | 3.79 | -1.16 | 432 371 – |
| 195.4 | 5.42 | 3.17 | 1.90 | 455 348 269 |
| 200.4 | 7.04 | 5.19 | 3.84 | 532 457 393 |
| 205.4 | 10.44 | 7.50 | 5.13 | 664 563 465 |
| 210.4 | 13.14 | 0.12 | 3.27 | 763 73 380 |
| 215.4 | -5.50 | 3.89 | 4.55 | – 425 459 |
| 220.4 | 0.72 | 4.74 | 5.26 | 187 480 505 |
| 225.4 | 2.39 | 5.28 | 5.94 | 349 518 549 |
| 230.4 | 3.34 | 5.81 | 7.29 | 421 555 622 |
| 235.4 | 3.81 | 6.14 | 5.90 | 459 583 572 |
| 240.4 | 4.44 | 6.78 | 7.77 | 507 626 670 |
| 245.4 | 5.12 | 7.62 | 10.41 | 555 677 792 |
| 250.4 | 6.29 | 9.07 | 24.24 | 628 754 1233 |
| 255.4 | 14.32 | 15.74 | -3.53 | 967 1013 – |
| 260.4 | 3.63 | 12.86 | 5.69 | 496 934 621 |
| 265.4 | 43.39 | 17566.88 | 6088.17 | 1748 35176 20708 |
| 270.4 | 9.39 | 2.57 | 7.35 | 829 434 733 |
| 275.4 | 8.24 | 4.51 | 3.74 | 791 585 532 |
| 280.4 | 10.25 | 12.95 | 9.28 | 898 1009 854 |
| 285.4 | 10.63 | 15.57 | 100.10 | 930 1126 2855 |
| 290.4 | -5.91 | 4.12 | -4.80 | – 589 – |
| 295.4 | 12.29 | 11.99 | 12.01 | 1035 1023 1024 |
| 300.4 | 0.02 | -9.86 | -15.74 | 45 – – |
| 305.4 | 9.11 | 1.17 | -1.34 | 922 331 – |
| 310.4 | 14.81 | 1049.14 | 595.05 | 1195 10054 7572 |
| 315.4 | 73.65 | 2.20 | 6.45 | 2707 468 801 |
| 320.4 | -3.68 | -4.58 | -5.72 | – – – |
| 325.4 | -0.47 | 0.64 | 0.08 | – 261 94 |
| 330.4 | 0.58 | -6.50 | 1.07 | 252 – 342 |
| 335.4 | 1.52 | 0.22 | 1.90 | 413 156 463 |
| 340.4 | 3.47 | 0.64 | 2.02 | 634 273 484 |
| 345.4 | 0.64 | 1.21 | 1.48 | 277 381 420 |
| 350.4 | 1.49 | 1.59 | 1.85 | 427 442 476 |
| 355.4 | 1.83 | 1.86 | 2.04 | 480 485 508 |
| 360.4 | 2.05 | 2.07 | 2.19 | 516 518 534 |
| 365.4 | 2.22 | 2.24 | 2.31 | 544 546 556 |
| 370.4 | 2.35 | 2.38 | 2.41 | 568 571 575 |
| 375.4 | 2.47 | 2.50 | 2.50 | 590 593 594 |
| 380.4 | 2.57 | 2.60 | 2.58 | 609 613 611 |
| 385.4 | 2.65 | 2.69 | 2.65 | 627 632 627 |
| 390.4 | 2.73 | 2.77 | 2.71 | 644 650 643 |
| 395.4 | 2.79 | 2.84 | 2.77 | 661 667 658 |
| 400.4 | 2.85 | 2.91 | 2.82 | 676 683 672 |
| 405.4 | 2.91 | 2.97 | 2.87 | 691 698 686 |
| 410.4 | 2.96 | 3.02 | 2.91 | 706 713 700 |
| 415.4 | 3.00 | 3.07 | 2.95 | 720 728 713 |
| 420.4 | 3.04 | 3.12 | 2.99 | 733 742 726 |
| 425.4 | 3.08 | 3.16 | 3.02 | 747 756 739 |
| 430.4 | 3.12 | 3.20 | 3.05 | 760 770 752 |

Where some of the whole tensor's principal values are negative and others positive the crystal is hyperbolic, and guides light on cones. These are the ranges over which the number of negative values stays the same, leaving out those narrower than 3 cm⁻¹:

| From (cm⁻¹) | To (cm⁻¹) | Signs |
| --- | --- | --- |
| 121 | 124 | one principal value negative |
| 133 | 137 | one principal value negative |
| 188 | 192 | one principal value negative |
| 209 | 212 | one principal value negative |
| 212 | 219 | one principal value negative |
| 252 | 256 | one principal value negative |
| 265 | 269 | two negative |
| 282 | 285 | one principal value negative |
| 301 | 307 | two negative |
| 316 | 320 | one principal value negative |
| 322 | 325 | all three negative |
| 329 | 335 | one principal value negative |

A flat face binds a surface polariton near where ε rises through −1, and a small sphere resonates where it rises through −2. Taking each axis as if it were isotropic, and leaving out crossings that lie within 1 cm⁻¹ of a mode with strength along that axis:

| Axis | ε = −1 (cm⁻¹) | ε = −2 (cm⁻¹) |
| --- | --- | --- |
| x | 17, 120, 218, 258, 291, 294, 297, 324, 343 | 17, 120, 217, 258, 291, 294 |
| y | 137, 210, 269, 304, 312, 324, 333 | 136, 210, 269, 284, 287, 304, 309, 324, 332 |
| z | 179, 190, 268, 273, 294, 297, 306, 323 | 190, 268, 272, 291, 293, 305, 323 |

With a break of under 0.5 cm⁻¹ taken as none, the widest band in which ε is under −1 is 315.7–324.0 cm⁻¹ along x, 264.9–269.4 cm⁻¹ along y and 300.1–305.9 cm⁻¹ along z. Such a band can end within 1 cm⁻¹ of a mode, and so at a crossing that the table leaves out.

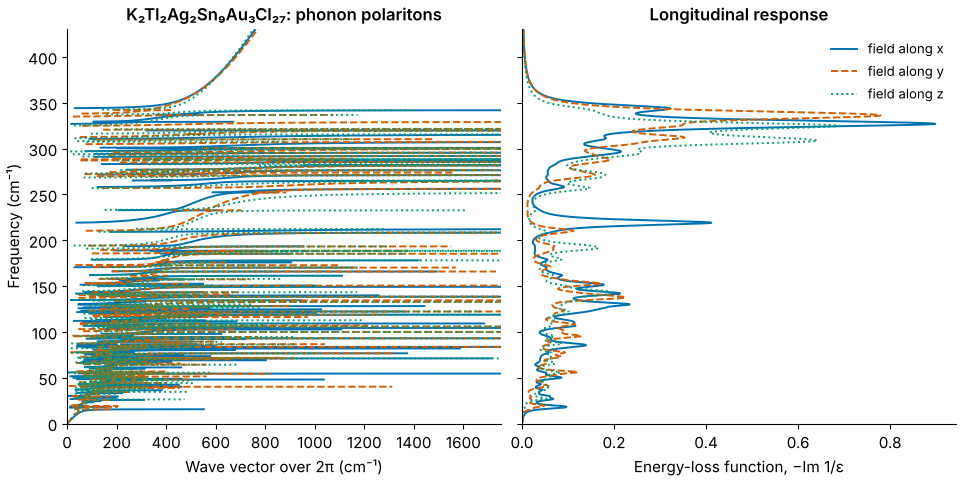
Left: the dispersion of light in polymorph S6 of K2Tl2Ag2Sn9Au3Cl27, without damping, for a field along each Cartesian axis. No wave travels where a curve is missing. Right: the energy-loss function with the assumed widths, which peaks at the longitudinal frequencies.

The widest ranges over which it is hyperbolic without a break, on a grid with steps of 0.07 cm⁻¹, are 300–313, 286–297 and 212–219 cm⁻¹.
